# Isotope shifts of the vibrations: SrNb5Pt3, polymorph F2

SrNb5Pt3 is treated as an alloy, with no charges.

The state of this polymorph that was run is F2-1.

The modes are from r²SCAN+rVV10, in our DFT code. The log of the vibrations tells of the occupations.

Changing an isotope changes the masses and leaves the force constants alone, so the shifts show which atoms each line belongs to. The dynamical matrix was built again from the force constants that were calculated for the vibrations at Γ, with each of the elements below in turn given another mass, and modes were paired by the overlap of their eigenvectors. A star marks a pair whose squared overlap is under 0.7, where the new mass mixes neighbouring modes and the shift means little. The masses are physical constants.

| Element | Usual mass (amu) | Substituted mass (amu) |
| --- | --- | --- |
| Sr | 87.620 | 85.909 |

| cm⁻¹ | Symmetry | Sr's share (%), and shift with ⁸⁶Sr (cm⁻¹) |
| --- | --- | --- |
| 11.7 | A2 | 0, 0.00 |
| 21.2 | B2 | 7, 0.01 |
| 22.7 | B1 | 11, 0.02 |
| 23.5 | B2 | 14, 0.03 |
| 24.8 | B1 | 8, 0.02 |
| 36.8 | A1 | 3, 0.01 |
| 40.0 | A1 | 1, 0.00 |
| 41.1 | B2 | 6, 0.02 |
| 43.0 | B2 | 7, 0.03 |
| 43.9 | B1 | 3, 0.01 |
| 45.3 | B1 | 11, 0.05 |
| 48.2 | A1 | 3, 0.02 |
| 50.0 | A2 | 7, 0.03 |
| 52.2 | A1 | 18, 0.09 |
| 52.6 | A1 | 4, 0.02 |
| 57.4 | A2 | 1, 0.01 |
| 58.6 | A2 | 0, 0.00 |
| 62.3 | A2 | 1, 0.01 |
| 63.9 | B2 | 0, 0.00 |
| 66.1 | B1 | 0, 0.00 |
| 74.5 | B2 | 11, 0.08 |
| 80.7 | B2 | 23, 0.17 |
| 82.0 | A1 | 3, 0.03 |
| 85.0 | B2 | 49, 0.34 |
| 85.3 | A1 | 0, 0.00 |
| 85.7 | B2 | 16, 0.21 |
| 88.4 | B2 | 10, 0.10 |
| 89.1 | B1 | 51, 0.43 |
| 91.0 | B2 | 4, 0.03 |
| 93.7 | B2 | 75, 0.70 |
| 95.2 | B1 | 41, 0.41 |
| 95.6 | A1 | 2, 0.02 |
| 96.1 | B2 | 3, 0.03 |
| 100.6 | A2 | 0, 0.00 |
| 104.6 | B2 | 5, 0.04 |
| 107.2 | B1 | 3, 0.03 |
| 109.2 | B2 | 55, 0.59 |
| 112.0 | B2 | 84, 1.14* |
| 112.4 | B1 | 2, 0.02 |
| 112.7 | B2 | 11, -0.07* |
| 118.9 | B1 | 60, 0.71 |
| 119.3 | A1 | 0, 0.00 |
| 121.2 | B2 | 1, 0.02 |
| 123.4 | A1 | 1, 0.01 |
| 125.5 | A1 | 0, 0.00 |
| 127.5 | B2 | 1, 0.01 |
| 131.6 | B1 | 0, 0.00 |
| 132.4 | A1 | 38, 0.47 |
| 134.2 | B2 | 2, 0.02 |
| 137.3 | B2 | 0, 0.01 |
| 137.6 | A1 | 13, 0.19 |
| 139.2 | A1 | 31, 0.40 |
| 141.6 | B1 | 1, 0.02 |
| 144.8 | B1 | 1, 0.01 |
| 148.0 | B2 | 1, 0.01 |
| 148.0 | A1 | 22, 0.27 |
| 148.7 | A1 | 44, 0.74 |
| 148.7 | B1 | 0, 0.00 |
| 161.0 | A2 | 0, 0.00 |
| 162.5 | A1 | 98, 1.58 |
| 162.7 | B2 | 1, 0.01 |
| 163.5 | A2 | 98, 1.59 |
| 165.7 | A1 | 3, 0.05 |
| 166.6 | A1 | 91, 1.51 |
| 167.6 | A2 | 2, 0.03 |
| 168.9 | B2 | 4, 0.07 |
| 169.4 | A2 | 86, 1.65* |
| 170.5 | A2 | 4, -0.14* |
| 171.5 | B2 | 3, 0.06 |
| 171.7 | A1 | 1, 0.02 |
| 175.5 | B2 | 1, 0.02 |
| 176.1 | A1 | 2, 0.03 |
| 177.3 | A1 | 1, 0.02 |
| 178.8 | A1 | 3, 0.06 |
| 181.6 | A2 | 0, 0.01 |
| 183.1 | A1 | 0, 0.01 |
| 188.7 | A2 | 0, 0.00 |
| 189.0 | A1 | 3, 0.06 |
| 189.0 | B2 | 0, 0.00 |
| 189.8 | A2 | 0, 0.00 |
| 191.6 | A1 | 1, 0.02 |
| 191.8 | B2 | 0, 0.00 |
| 193.2 | B2 | 0, 0.00 |
| 194.2 | A2 | 0, 0.00 |
| 196.8 | B2 | 0, 0.00 |
| 199.3 | B2 | 0, 0.00 |
| 200.1 | B1 | 0, 0.00 |
| 202.3 | B2 | 0, 0.00 |
| 203.7 | A1 | 2, 0.04 |
| 206.7 | B2 | 0, 0.00 |
| 207.8 | B1 | 0, 0.00 |
| 210.4 | A1 | 0, 0.00 |
| 211.4 | B1 | 0, 0.00 |
| 212.3 | A1 | 0, 0.00 |
| 213.0 | B2 | 0, 0.00 |
| 217.0 | A2 | 0, 0.00 |
| 217.7 | A1 | 0, 0.01 |
| 219.6 | B2 | 0, 0.00 |
| 221.5 | A1 | 1, 0.02 |
| 223.5 | A2 | 0, 0.00 |
| 227.2 | A1 | 0, 0.01 |
| 227.5 | A2 | 0, 0.00 |
| 237.6 | A1 | 0, 0.00 |
| 241.7 | A1 | 0, 0.00 |
| 244.8 | A1 | 0, 0.00 |

For a small change of mass, or a mode that the element dominates, and unless the mode mixes with a near one of its own symmetry, a shift is close to ω[√(1 − s(1 − m/m′)) − 1], where m and m′ are the two masses and s is the element's share of the kinetic energy. That is exact for a diatomic molecule, and for any mode to first order in the change of mass. For the mode at 164 cm⁻¹ (A2) with ⁸⁶Sr that is 163.5 × [√(1 − 0.981 × -0.0199) − 1] = 1.59 cm⁻¹, against 1.59 from the whole matrix. The shifts are harmonic, and leave out the change of volume and the disorder of a mixture of isotopes.

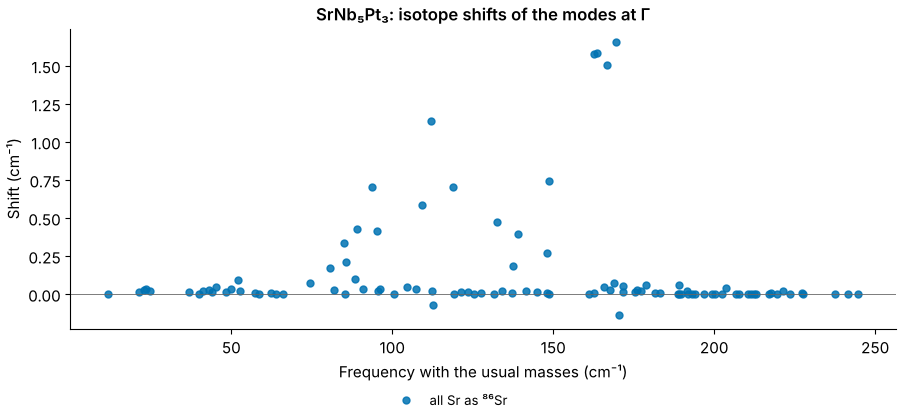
How far each real mode at Γ of polymorph F2 of SrNb5Pt3 moves when all atoms of one element are given another isotope's mass.
